# The search for the structures of CsAlSnAs2

The nominal charges in CsAlSnAs2 are Cs +1, Al +3, Sn +2 and As -3. A search relaxed 38635 starts, in cells of up to 60 atoms, and found 3745 distinct states, numbered from the lowest. These energies come from a learned interatomic potential, not from DFT, and are for static structures at zero pressure. They are in meV per atom above the lowest state. A structure is given by its space group, its conventional cell in Å and degrees, and one atom of each site, with its Wyckoff position and fractional coordinates. Wave vectors and meshes refer to the primitive cell that was calculated, which isn't always the one printed. An atom's neighbours are those within 1.2 times the distance of its nearest, with each distance scaled by the two atoms' covalent radii, and any within the sum of those radii.

## The course of the search

Of the states, 26 lie within 5 meV/atom of the lowest, 61 within 10, 344 within 25, 1127 within 50 and 2446 within 100. After the first search, 3 more lineages each began from starts of their own, and then all were merged. Before the merger the first search ended at +2.1 meV/atom, and the others at 0.0, 0.0 and 0.0. No start reached the lowest state directly: it came from changing or reordering another. Within 50 meV/atom of it, starts reached 1122 states, 836 of them only once and 52 twice. By the Chao1 estimate about 6585 more in that range were missed.

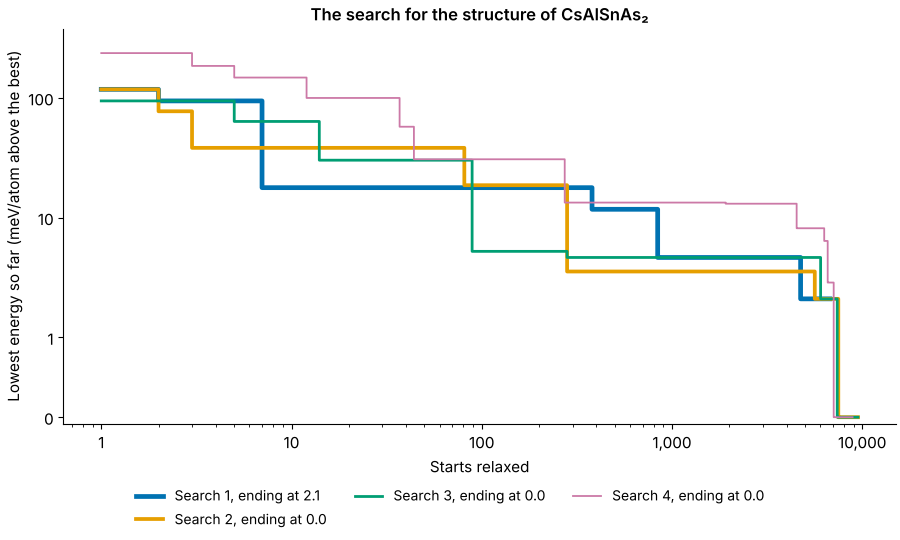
The lowest energy against the number of starts in 4 independent searches, which ended at 2.1, 0.0, 0.0 and 0.0 meV/atom above the lowest state. They were then merged, and 3,960 more starts, not shown, found nothing lower. The energy axis is linear up to 1 meV/atom and logarithmic above.

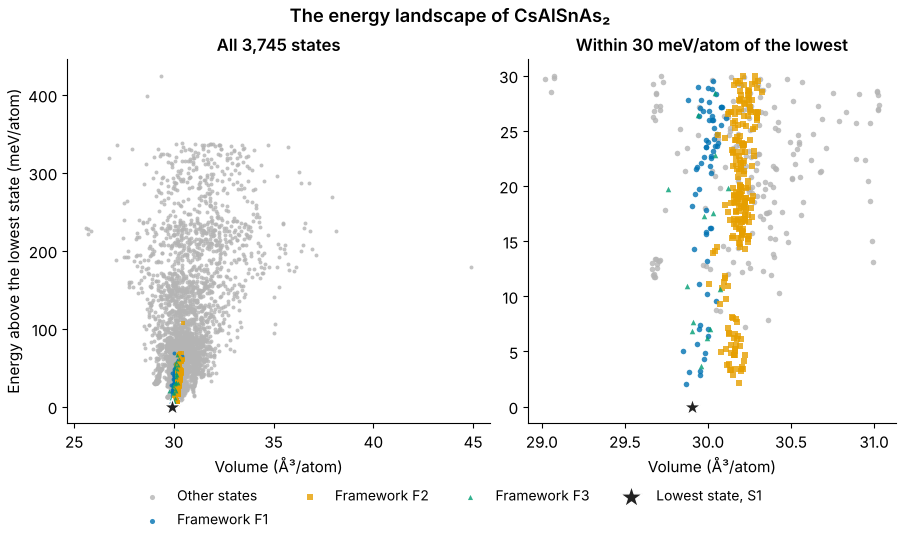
The energy and volume of the 3,745 states that the search relaxed fully, of which 488 lie within 30 meV/atom of the lowest. The lowest, S1, has space group C2/m and 29.91 Å³/atom. Only the lower starts were followed to the end, so high states are under-counted. A framework's colour marks any state that loosely matches its geometry, in a cell of any size.

## The low-lying structures

S1, with 20 atoms in the cell that was calculated:
C2/m; a 19.311, b 4.018, c 16.617, α 90.0, β 111.9, γ 90.0
Cs 2b 0.000 0.500 0.000
Cs 4i 0.935 0.000 0.727
Cs 2c 0.000 0.000 0.500
Al 4i 0.850 0.500 0.131
Al 4i 0.218 0.000 0.545
Sn 4i 0.298 0.500 0.920
Sn 4i 0.198 0.000 0.699
As 4i 0.671 0.000 0.166
As 4i 0.896 0.000 0.082
As 4i 0.845 0.500 0.539
As 4i 0.112 0.500 0.710
Cs has 6 to 8 As at 3.43–4.06 Å; Al has 3 As at 2.46–2.50 Å; Sn has 3 As at 2.64–2.67 Å.
Volume 29.91 Å³/atom. Energy 0.0 meV/atom.
By those neighbours, the Cs polyhedra share edges and faces with one another and form sheets; the Al polyhedra share corners and edges with one another and form chains; the Sn polyhedra share corners with one another and form chains. All the bonds between cations and anions together form a three-dimensional network.

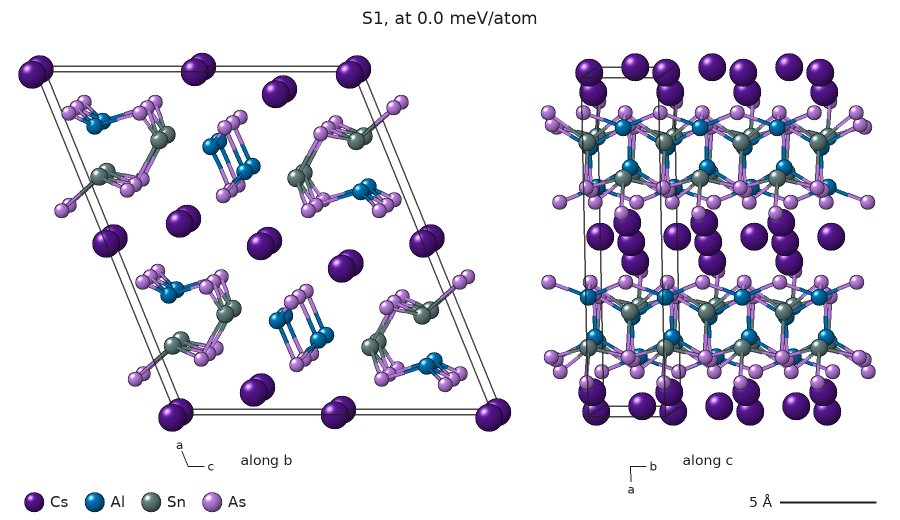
S1, at 0.0 meV/atom, seen along b (left) and along c (right), with its conventional cell outlined. The bonds of Cs are left out.

S2, with 40 atoms in the cell that was calculated:
P1; a 8.031, b 9.859, c 15.916, α 76.3, β 82.7, γ 78.2
Cs 0.248 0.000 0.004
Cs 0.033 0.141 0.728
Cs 0.469 0.852 0.274
Cs 0.999 0.500 0.499
Cs 0.751 0.999 0.001
Cs 0.532 0.143 0.730
Cs 0.969 0.855 0.273
Cs 0.502 0.499 0.499
Al 0.327 0.567 0.133
Al 0.393 0.888 0.547
Al 0.098 0.330 0.281
Al 0.175 0.431 0.870
Al 0.824 0.567 0.133
Al 0.890 0.888 0.547
Al 0.609 0.109 0.454
Al 0.675 0.430 0.870
Sn 0.102 0.675 0.921
Sn 0.399 0.323 0.081
Sn 0.402 0.695 0.701
Sn 0.109 0.130 0.434
Sn 0.601 0.674 0.922
Sn 0.900 0.323 0.081
Sn 0.901 0.694 0.701
Sn 0.600 0.303 0.300
As 0.163 0.179 0.172
As 0.053 0.708 0.083
As 0.331 0.149 0.541
As 0.195 0.512 0.710
As 0.448 0.288 0.920
As 0.302 0.483 0.291
As 0.173 0.845 0.464
As 0.336 0.823 0.835
As 0.665 0.174 0.167
As 0.552 0.711 0.082
As 0.825 0.149 0.541
As 0.694 0.510 0.711
As 0.949 0.289 0.919
As 0.812 0.483 0.291
As 0.673 0.848 0.462
As 0.836 0.822 0.834
Cs has 6 to 8 As at 3.42–4.06 Å; Al has 3 As at 2.46–2.50 Å; Sn has 3 As at 2.63–2.69 Å.
Volume 29.87 Å³/atom. Energy +2.0 meV/atom.
By those neighbours, the Cs polyhedra share edges and faces with one another and form sheets; the Al polyhedra share corners and edges with one another and form chains; the Sn polyhedra share corners with one another and form isolated groups and chains. All the bonds between cations and anions together form a three-dimensional network.

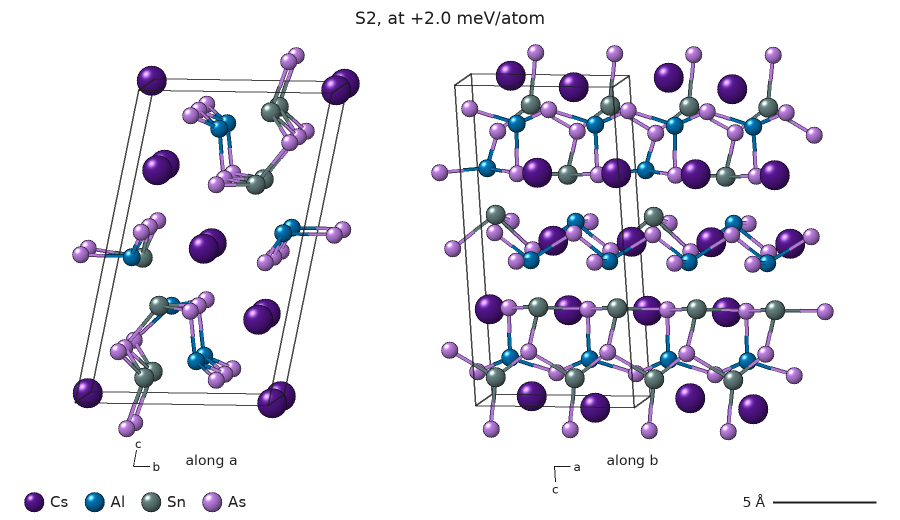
S2, at +2.0 meV/atom, seen along a (left) and along b (right), with its conventional cell outlined. The bonds of Cs are left out.

S3, with 20 atoms in the cell that was calculated:
P21/m; a 11.043, b 4.035, c 13.577, α 90.0, β 93.6, γ 90.0
Cs 2e 0.076 0.750 0.640
Cs 2e 0.661 0.750 0.089
Al 2e 0.950 0.250 0.922
Al 2e 0.475 0.750 0.665
Sn 2e 0.340 0.250 0.453
Sn 2e 0.745 0.250 0.797
As 2e 0.345 0.250 0.646
As 2e 0.075 0.750 0.897
As 2e 0.594 0.750 0.824
As 2e 0.803 0.250 0.608
Cs has 6 As at 3.48–3.72 Å; Al has 3 As at 2.46–2.49 Å; Sn has 3 As at 2.63–2.69 Å.
Volume 30.19 Å³/atom. Energy +2.1 meV/atom.
By those neighbours, the Cs polyhedra share edges with one another and form sheets; the Al polyhedra share corners and edges with one another and form chains; the Sn polyhedra share corners with one another and form chains. All the bonds between cations and anions together form a three-dimensional network.

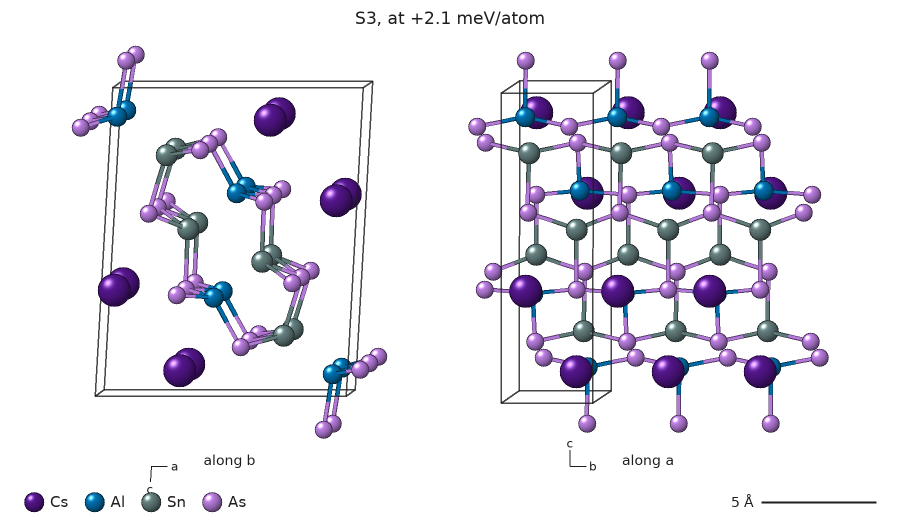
S3, at +2.1 meV/atom, seen along b (left) and along a (right), with its conventional cell outlined. The bonds of Cs are left out.

S4, with 60 atoms in the cell that was calculated:
P1; a 11.747, b 12.101, c 14.168, α 73.4, β 81.2, γ 69.9
Cs 0.424 0.395 0.141
Cs 0.575 0.938 0.860
Cs 0.842 0.107 0.589
Cs 0.160 0.226 0.411
Cs 0.422 0.729 0.138
Cs 0.576 0.272 0.858
Cs 0.843 0.438 0.590
Cs 0.161 0.559 0.410
Cs 0.423 0.061 0.141
Cs 0.575 0.606 0.859
Cs 0.841 0.774 0.589
Cs 0.160 0.893 0.411
Al 0.551 0.093 0.421
Al 0.449 0.242 0.579
Al 0.025 0.520 0.164
Al 0.975 0.813 0.834
Al 0.550 0.426 0.421
Al 0.449 0.572 0.578
Al 0.025 0.853 0.164
Al 0.975 0.148 0.834
Al 0.551 0.758 0.421
Al 0.025 0.186 0.164
Al 0.975 0.480 0.835
Al 0.220 0.937 0.720
Sn 0.160 0.045 0.953
Sn 0.840 0.288 0.046
Sn 0.755 0.066 0.296
Sn 0.245 0.265 0.704
Sn 0.160 0.379 0.953
Sn 0.840 0.621 0.046
Sn 0.754 0.399 0.296
Sn 0.245 0.603 0.703
Sn 0.424 0.910 0.595
Sn 0.160 0.713 0.952
Sn 0.840 0.954 0.046
Sn 0.755 0.732 0.296
As 0.155 0.316 0.146
As 0.845 0.017 0.853
As 0.424 0.309 0.397
As 0.578 0.026 0.602
As 0.905 0.173 0.323
As 0.097 0.155 0.676
As 0.697 0.148 0.106
As 0.303 0.184 0.893
As 0.155 0.649 0.146
As 0.844 0.351 0.853
As 0.425 0.643 0.397
As 0.577 0.357 0.602
As 0.906 0.506 0.324
As 0.096 0.493 0.676
As 0.697 0.482 0.106
As 0.303 0.518 0.893
As 0.155 0.982 0.147
As 0.844 0.684 0.853
As 0.426 0.975 0.397
As 0.578 0.687 0.602
As 0.905 0.840 0.324
As 0.097 0.830 0.676
As 0.697 0.815 0.106
As 0.301 0.854 0.888
Cs has 6 As at 3.48–3.74 Å; Al has 3 As at 2.46–2.50 Å; Sn has 3 As at 2.62–2.69 Å.
Volume 30.15 Å³/atom. Energy +2.8 meV/atom.
By those neighbours, the Cs polyhedra share edges with one another and form sheets; the Al polyhedra share corners and edges with one another and form chains; the Sn polyhedra share corners with one another and form isolated groups and chains. All the bonds between cations and anions together form a three-dimensional network.

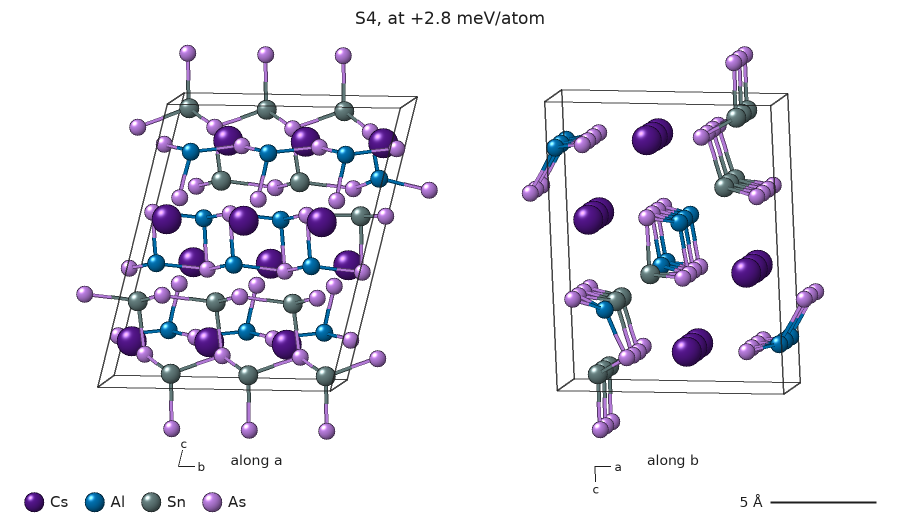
S4, at +2.8 meV/atom, seen along a (left) and along b (right), with its conventional cell outlined. The bonds of Cs are left out.

S5, with 40 atoms in the cell that was calculated:
P1; a 8.035, b 9.881, c 15.919, α 100.7, β 97.3, γ 101.7
Cs 0.821 0.891 0.381
Cs 0.173 0.035 0.654
Cs 0.968 0.758 0.109
Cs 0.317 0.389 0.880
Cs 0.320 0.895 0.384
Cs 0.675 0.041 0.652
Cs 0.465 0.747 0.107
Cs 0.820 0.390 0.881
Al 0.405 0.779 0.836
Al 0.232 0.997 0.925
Al 0.957 0.322 0.510
Al 0.623 0.188 0.300
Al 0.905 0.780 0.835
Al 0.178 0.455 0.250
Al 0.732 0.997 0.925
Al 0.461 0.322 0.509
Sn 0.130 0.212 0.301
Sn 0.013 0.569 0.462
Sn 0.674 0.437 0.257
Sn 0.318 0.586 0.682
Sn 0.818 0.189 0.080
Sn 0.506 0.569 0.462
Sn 0.818 0.587 0.681
Sn 0.319 0.189 0.080
As 0.817 0.070 0.216
As 0.984 0.606 0.300
As 0.971 0.039 0.841
As 0.018 0.403 0.669
As 0.162 0.182 0.462
As 0.616 0.373 0.086
As 0.165 0.737 0.919
As 0.817 0.716 0.547
As 0.329 0.069 0.217
As 0.472 0.607 0.301
As 0.472 0.039 0.841
As 0.520 0.402 0.669
As 0.662 0.183 0.456
As 0.118 0.374 0.091
As 0.666 0.737 0.919
As 0.319 0.718 0.550
Cs has 6 to 8 As at 3.42–4.18 Å; Al has 3 As at 2.45–2.50 Å; Sn has 3 As at 2.63–2.67 Å.
Volume 29.95 Å³/atom. Energy +2.9 meV/atom.
By those neighbours, the Cs polyhedra share edges and faces with one another and form sheets; the Al polyhedra share corners and edges with one another and form isolated groups and chains; the Sn polyhedra share corners with one another and form chains. All the bonds between cations and anions together form a three-dimensional network.

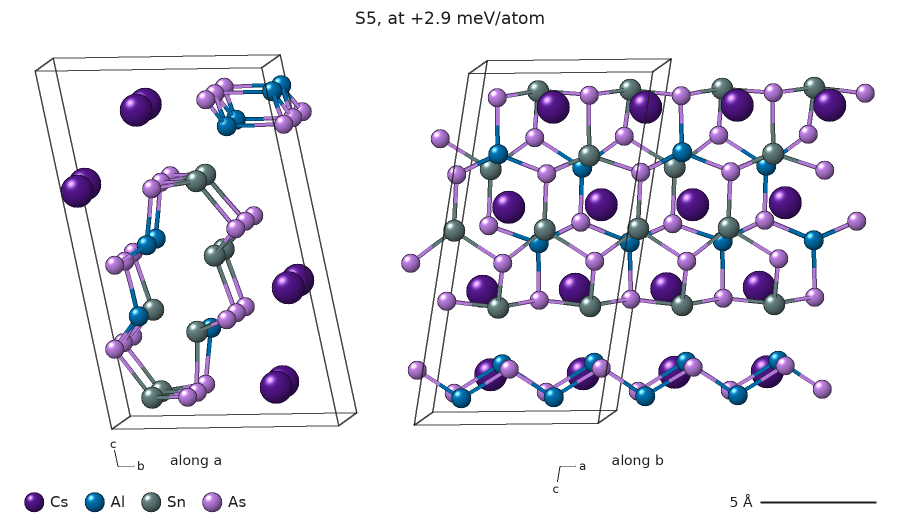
S5, at +2.9 meV/atom, seen along a (left) and along b (right), with its conventional cell outlined. The bonds of Cs are left out.

S6, with 40 atoms in the cell that was calculated:
Cm; a 19.309, b 4.017, c 31.575, α 90.0, β 102.5, γ 90.0
Cs 2a 0.430 0.500 0.865
Cs 2a 0.072 0.500 0.638
Cs 2a 0.999 0.500 0.002
Cs 2a 0.250 0.500 0.752
Cs 2a 0.928 0.500 0.365
Cs 2a 0.573 0.500 0.136
Cs 2a 0.000 0.000 0.501
Cs 2a 0.750 0.500 0.247
Al 2a 0.055 0.500 0.774
Al 2a 0.946 0.000 0.729
Al 2a 0.284 0.000 0.935
Al 2a 0.216 0.000 0.566
Al 2a 0.057 0.000 0.274
Al 2a 0.785 0.000 0.435
Al 2a 0.716 0.000 0.067
Al 2a 0.833 0.500 0.140
Sn 2a 0.839 0.500 0.541
Sn 2a 0.163 0.000 0.961
Sn 2a 0.151 0.500 0.851
Sn 2a 0.849 0.000 0.651
Sn 2a 0.935 0.500 0.216
Sn 2a 0.838 0.000 0.041
Sn 2a 0.163 0.500 0.461
Sn 2a 0.153 0.000 0.351
As 2a 0.355 0.500 0.960
As 2a 0.145 0.500 0.541
As 2a 0.924 0.500 0.770
As 2a 0.076 0.000 0.731
As 2a 0.243 0.000 0.856
As 2a 0.257 0.000 0.646
As 2a 0.088 0.500 0.918
As 2a 0.912 0.000 0.584
As 2a 0.855 0.500 0.460
As 2a 0.645 0.500 0.041
As 2a 0.926 0.000 0.271
As 2a 0.078 0.500 0.232
As 2a 0.745 0.000 0.355
As 2a 0.760 0.000 0.146
As 2a 0.089 0.000 0.417
As 2a 0.910 0.500 0.086
Cs has 6 to 8 As at 3.43–4.09 Å; Al has 3 As at 2.46–2.50 Å; Sn has 3 As at 2.63–2.70 Å.
Volume 29.88 Å³/atom. Energy +3.1 meV/atom.
By those neighbours, the Cs polyhedra share edges and faces with one another and form sheets; the Al polyhedra share corners and edges with one another and form chains; the Sn polyhedra share corners with one another and form chains. All the bonds between cations and anions together form a three-dimensional network.

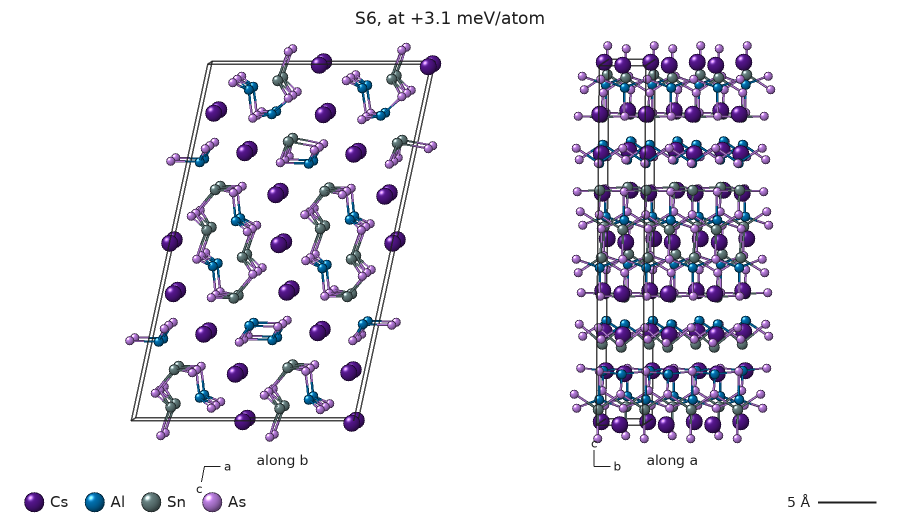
S6, at +3.1 meV/atom, seen along b (left) and along a (right), with its conventional cell outlined. The bonds of Cs are left out.

S7, with 40 atoms in the cell that was calculated:
Cm; a 31.574, b 4.019, c 19.347, α 90.0, β 102.6, γ 90.0
Cs 2a 0.994 0.500 0.008
Cs 2a 0.857 0.500 0.433
Cs 2a 0.744 0.500 0.256
Cs 2a 0.630 0.500 0.072
Cs 2a 0.993 0.000 0.504
Cs 2a 0.859 0.000 0.934
Cs 2a 0.746 0.000 0.758
Cs 2a 0.631 0.000 0.579
Al 2a 0.722 0.500 0.454
Al 2a 0.767 0.500 0.062
Al 2a 0.560 0.000 0.223
Al 2a 0.929 0.000 0.290
Al 2a 0.723 0.000 0.953
Al 2a 0.767 0.000 0.563
Al 2a 0.535 0.500 0.859
Al 2a 0.931 0.500 0.792
Sn 2a 0.955 0.000 0.169
Sn 2a 0.534 0.000 0.344
Sn 2a 0.645 0.500 0.356
Sn 2a 0.844 0.500 0.158
Sn 2a 0.952 0.500 0.666
Sn 2a 0.556 0.500 0.734
Sn 2a 0.645 0.000 0.859
Sn 2a 0.844 0.000 0.659
As 2a 0.536 0.500 0.152
As 2a 0.953 0.500 0.361
As 2a 0.725 0.000 0.083
As 2a 0.764 0.000 0.433
As 2a 0.640 0.000 0.265
As 2a 0.849 0.000 0.250
As 2a 0.577 0.500 0.419
As 2a 0.911 0.500 0.095
As 2a 0.533 0.000 0.646
As 2a 0.957 0.000 0.861
As 2a 0.725 0.500 0.584
As 2a 0.764 0.500 0.932
As 2a 0.641 0.500 0.766
As 2a 0.851 0.500 0.751
As 2a 0.575 0.000 0.915
As 2a 0.910 0.000 0.592
Cs has 6 to 8 As at 3.41–4.19 Å; Al has 3 As at 2.45–2.50 Å; Sn has 3 As at 2.63–2.68 Å.
Volume 29.95 Å³/atom. Energy +3.2 meV/atom.
By those neighbours, the Cs polyhedra share edges and faces with one another and form sheets; the Al polyhedra share corners and edges with one another and form chains; the Sn polyhedra share corners with one another and form chains. All the bonds between cations and anions together form a three-dimensional network.

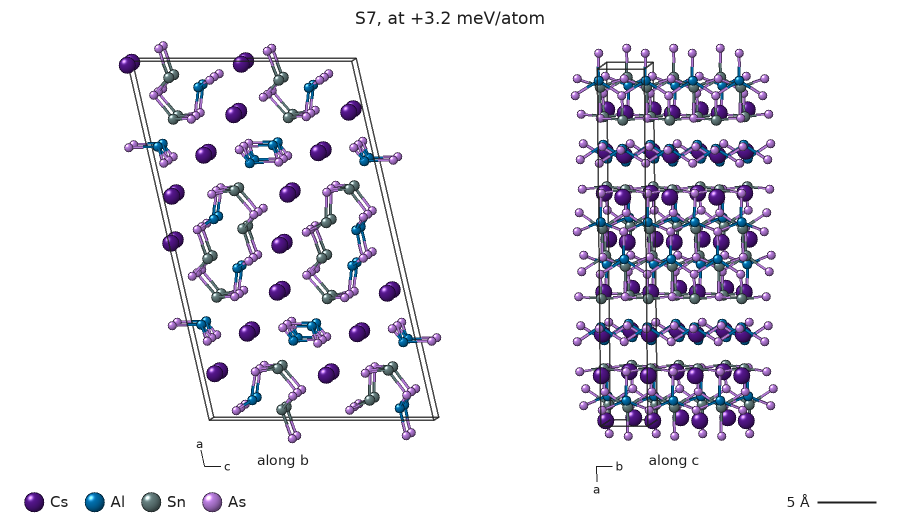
S7, at +3.2 meV/atom, seen along b (left) and along c (right), with its conventional cell outlined. The bonds of Cs are left out.

S8, with 40 atoms in the cell that was calculated:
Cm; a 27.144, b 8.068, c 11.052, α 90.0, β 93.5, γ 90.0
Cs 2a 0.305 0.500 0.935
Cs 4b 0.447 0.249 0.078
Cs 2a 0.080 0.000 0.340
Cs 4b 0.171 0.249 0.658
Cs 2a 0.305 0.000 0.925
Cs 2a 0.080 0.500 0.340
Al 4b 0.166 0.250 0.047
Al 2a 0.087 0.000 0.950
Al 2a 0.294 0.500 0.523
Al 4b 0.457 0.249 0.475
Al 2a 0.087 0.500 0.950
Al 2a 0.356 0.000 0.319
Sn 4b 0.400 0.254 0.664
Sn 2a 0.353 0.500 0.339
Sn 4b 0.229 0.250 0.251
Sn 2a 0.025 0.000 0.746
Sn 2a 0.300 0.000 0.510
Sn 2a 0.024 0.500 0.747
As 4b 0.302 0.257 0.661
As 2a 0.449 0.500 0.347
As 2a 0.177 0.500 0.921
As 4b 0.076 0.750 0.076
As 2a 0.214 0.500 0.402
As 4b 0.037 0.749 0.595
As 4b 0.324 0.244 0.201
As 2a 0.430 0.500 0.808
As 2a 0.446 0.000 0.348
As 2a 0.178 0.000 0.922
As 2a 0.212 0.000 0.400
As 2a 0.429 0.000 0.805
Cs has 6 As at 3.47–3.74 Å; Al has 3 As at 2.45–2.49 Å; Sn has 3 As at 2.62–2.70 Å.
Volume 30.20 Å³/atom. Energy +3.3 meV/atom.
By those neighbours, the Cs polyhedra share edges with one another and form sheets; the Al polyhedra share corners and edges with one another and form isolated groups and chains; the Sn polyhedra share corners with one another and form chains. All the bonds between cations and anions together form a three-dimensional network.

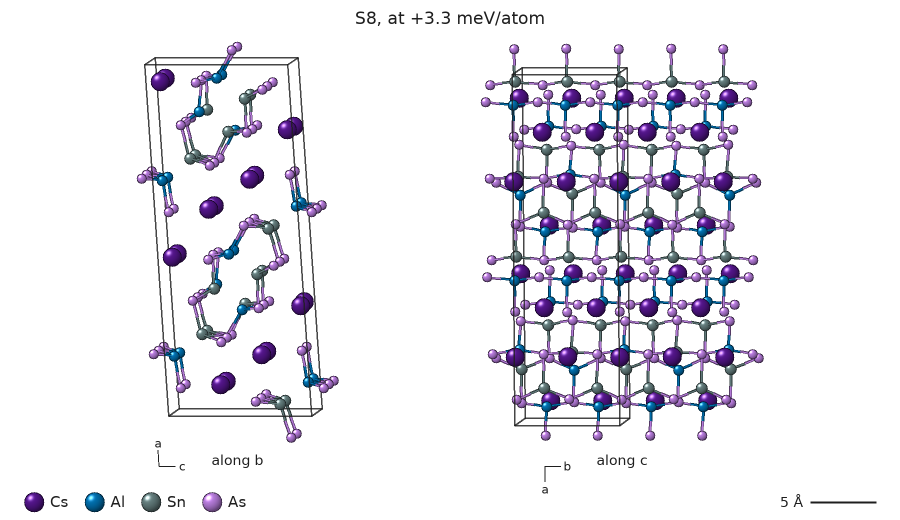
S8, at +3.3 meV/atom, seen along b (left) and along c (right), with its conventional cell outlined. The bonds of Cs are left out.

S9, with 40 atoms in the cell that was calculated:
Cm; a 27.144, b 8.067, c 11.030, α 90.0, β 93.4, γ 90.0
Cs 2a 0.307 0.500 0.923
Cs 4b 0.446 0.251 0.075
Cs 2a 0.081 0.000 0.341
Cs 4b 0.170 0.250 0.661
Cs 2a 0.305 0.000 0.924
Cs 2a 0.080 0.500 0.347
Al 4b 0.165 0.251 0.052
Al 2a 0.293 0.500 0.526
Al 4b 0.459 0.249 0.475
Al 2a 0.016 0.000 0.721
Al 2a 0.086 0.500 0.948
Al 2a 0.294 0.000 0.526
Sn 2a 0.078 0.000 0.926
Sn 4b 0.399 0.250 0.660
Sn 2a 0.353 0.500 0.341
Sn 4b 0.228 0.250 0.256
Sn 2a 0.353 0.000 0.341
Sn 2a 0.024 0.500 0.744
As 4b 0.302 0.250 0.656
As 2a 0.449 0.500 0.346
As 2a 0.177 0.500 0.925
As 4b 0.075 0.746 0.079
As 2a 0.214 0.500 0.407
As 4b 0.037 0.756 0.598
As 4b 0.322 0.250 0.198
As 2a 0.431 0.500 0.801
As 2a 0.449 0.000 0.344
As 2a 0.177 0.000 0.927
As 2a 0.214 0.000 0.406
As 2a 0.429 0.000 0.803
Cs has 6 As at 3.48–3.72 Å; Al has 3 As at 2.47–2.50 Å; Sn has 3 As at 2.62–2.69 Å.
Volume 30.14 Å³/atom. Energy +3.3 meV/atom.
By those neighbours, the Cs polyhedra share edges with one another and form sheets; the Al polyhedra share corners and edges with one another and form chains; the Sn polyhedra share corners with one another and form isolated groups and chains. All the bonds between cations and anions together form a three-dimensional network.

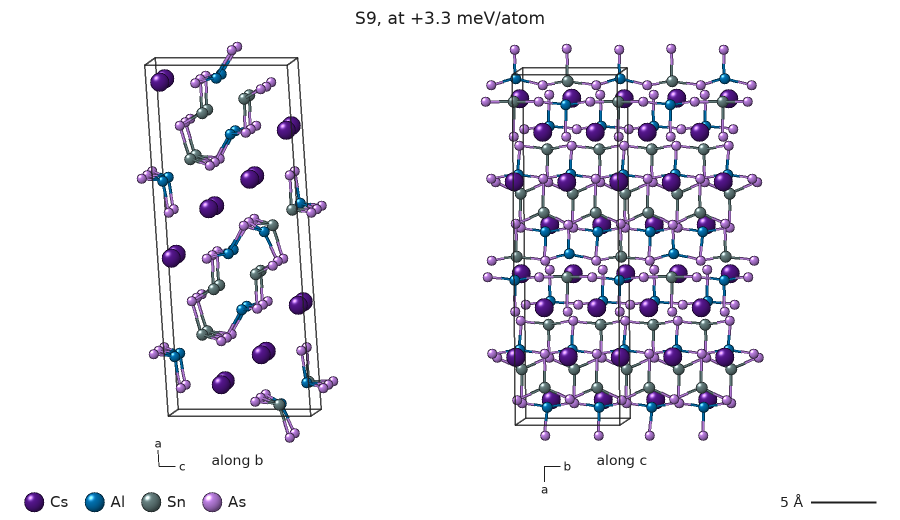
S9, at +3.3 meV/atom, seen along b (left) and along c (right), with its conventional cell outlined. The bonds of Cs are left out.

S10, with 40 atoms in the cell that was calculated:
Cm; a 22.063, b 8.067, c 13.569, α 90.0, β 93.4, γ 90.0
Cs 4b 0.342 0.750 0.358
Cs 2a 0.418 0.500 0.639
Cs 4b 0.049 0.750 0.909
Cs 2a 0.208 0.000 0.089
Cs 2a 0.419 0.000 0.635
Cs 2a 0.208 0.500 0.088
Al 2a 0.406 0.500 0.078
Al 4b 0.354 0.749 0.919
Al 4b 0.143 0.751 0.333
Al 2a 0.117 0.000 0.663
Al 2a 0.020 0.500 0.218
Al 2a 0.117 0.500 0.663
Sn 2a 0.210 0.000 0.545
Sn 4b 0.050 0.750 0.451
Sn 2a 0.008 0.000 0.202
Sn 4b 0.252 0.750 0.795
Sn 2a 0.210 0.500 0.545
Sn 2a 0.418 0.000 0.093
As 2a 0.208 0.000 0.351
As 4b 0.052 0.750 0.645
As 4b 0.341 0.747 0.100
As 2a 0.417 0.500 0.896
As 4b 0.081 0.745 0.175
As 2a 0.177 0.000 0.822
As 2a 0.478 0.500 0.392
As 4b 0.281 0.750 0.605
As 2a 0.207 0.500 0.351
As 2a 0.416 0.000 0.894
As 2a 0.176 0.500 0.822
As 2a 0.479 0.000 0.386
Cs has 6 As at 3.49–3.72 Å; Al has 3 As at 2.46–2.51 Å; Sn has 3 As at 2.62–2.69 Å.
Volume 30.14 Å³/atom. Energy +3.3 meV/atom.
By those neighbours, the Cs polyhedra share edges with one another and form sheets; the Al polyhedra share corners and edges with one another and form chains; the Sn polyhedra share corners with one another and form isolated groups and chains. All the bonds between cations and anions together form a three-dimensional network.

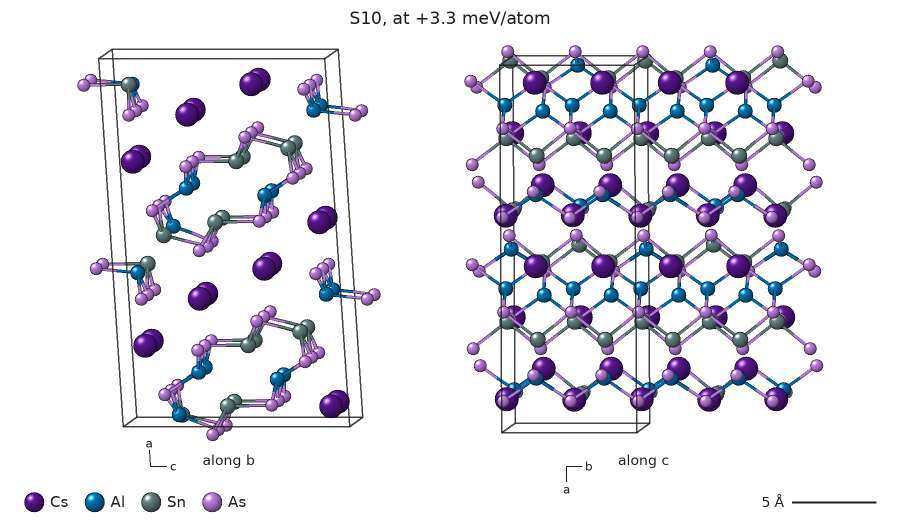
S10, at +3.3 meV/atom, seen along b (left) and along c (right), with its conventional cell outlined. The bonds of Cs are left out.

S11, with 40 atoms in the cell that was calculated:
Cm; a 22.120, b 8.067, c 16.965, α 90.0, β 127.0, γ 90.0
Cs 2a 0.912 0.000 0.640
Cs 4b 0.844 0.248 0.358
Cs 2a 0.842 0.500 0.092
Cs 4b 0.411 0.250 0.911
Cs 2a 0.912 0.500 0.641
Cs 2a 0.842 0.000 0.092
Al 4b 0.111 0.250 0.921
Al 2a 0.640 0.000 0.078
Al 4b 0.033 0.251 0.338
Al 2a 0.056 0.500 0.540
Al 2a 0.640 0.500 0.077
Al 2a 0.221 0.000 0.664
Sn 2a 0.207 0.500 0.651
Sn 4b 0.184 0.247 0.452
Sn 4b 0.150 0.250 0.795
Sn 2a 0.101 0.500 0.204
Sn 2a 0.070 0.000 0.547
Sn 2a 0.100 0.000 0.202
As 4b 0.280 0.244 0.647
As 2a 0.980 0.500 0.360
As 2a 0.036 0.000 0.897
As 4b 0.714 0.250 0.101
As 2a 0.242 0.500 0.829
As 4b 0.012 0.251 0.178
As 4b 0.030 0.255 0.605
As 2a 0.725 0.000 0.394
As 2a 0.977 0.000 0.354
As 2a 0.036 0.500 0.897
As 2a 0.240 0.000 0.824
As 2a 0.726 0.500 0.391
Cs has 6 As at 3.47–3.73 Å; Al has 3 As at 2.45–2.49 Å; Sn has 3 As at 2.62–2.70 Å.
Volume 30.20 Å³/atom. Energy +3.4 meV/atom.
By those neighbours, the Cs polyhedra share edges with one another and form sheets; the Al polyhedra share corners and edges with one another and form isolated groups and chains; the Sn polyhedra share corners with one another and form chains. All the bonds between cations and anions together form a three-dimensional network.

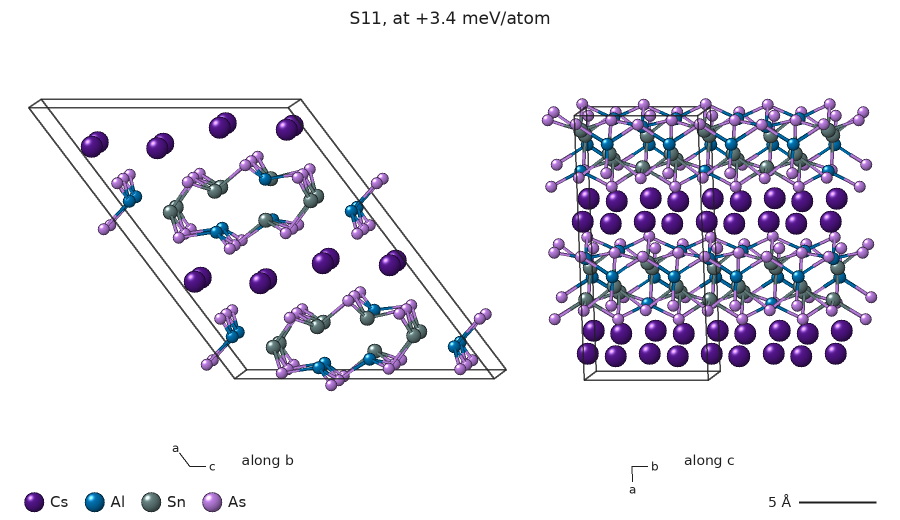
S11, at +3.4 meV/atom, seen along b (left) and along c (right), with its conventional cell outlined. The bonds of Cs are left out.

S12, with 40 atoms in the cell that was calculated:
Pm; a 11.052, b 4.035, c 27.148, α 90.0, β 93.6, γ 90.0
Cs 1b 0.578 0.500 0.569
Cs 1a 0.439 0.000 0.927
Cs 1b 0.176 0.500 0.794
Cs 1a 0.859 0.000 0.703
Cs 1b 0.591 0.500 0.068
Cs 1a 0.434 0.000 0.426
Cs 1b 0.174 0.500 0.295
Cs 1a 0.854 0.000 0.205
Al 1a 0.469 0.000 0.708
Al 1b 0.565 0.500 0.787
Al 1a 0.039 0.000 0.916
Al 1b 0.196 0.500 0.518
Al 1a 0.466 0.000 0.208
Al 1b 0.564 0.500 0.287
Al 1b 0.990 0.500 0.081
Al 1a 0.040 0.000 0.418
Sn 1b 0.004 0.500 0.573
Sn 1a 0.855 0.000 0.975
Sn 1a 0.266 0.000 0.645
Sn 1b 0.769 0.500 0.850
Sn 1a 0.847 0.000 0.473
Sn 1b 0.174 0.500 0.022
Sn 1a 0.260 0.000 0.147
Sn 1b 0.768 0.500 0.350
As 1a 0.848 0.000 0.571
As 1b 0.169 0.500 0.925
As 1b 0.595 0.500 0.697
As 1a 0.439 0.000 0.799
As 1b 0.116 0.500 0.662
As 1a 0.919 0.000 0.836
As 1a 0.308 0.000 0.549
As 1b 0.712 0.500 0.945
As 1a 0.860 0.000 0.072
As 1b 0.166 0.500 0.428
As 1b 0.591 0.500 0.196
As 1a 0.439 0.000 0.299
As 1b 0.110 0.500 0.161
As 1a 0.919 0.000 0.338
As 1a 0.317 0.000 0.051
As 1b 0.704 0.500 0.444
Cs has 6 As at 3.47–3.74 Å; Al has 3 As at 2.44–2.49 Å; Sn has 3 As at 2.63–2.70 Å.
Volume 30.21 Å³/atom. Energy +3.4 meV/atom.
By those neighbours, the Cs polyhedra share edges with one another and form sheets; the Al polyhedra share corners and edges with one another and form chains; the Sn polyhedra share corners with one another and form chains. All the bonds between cations and anions together form a three-dimensional network.

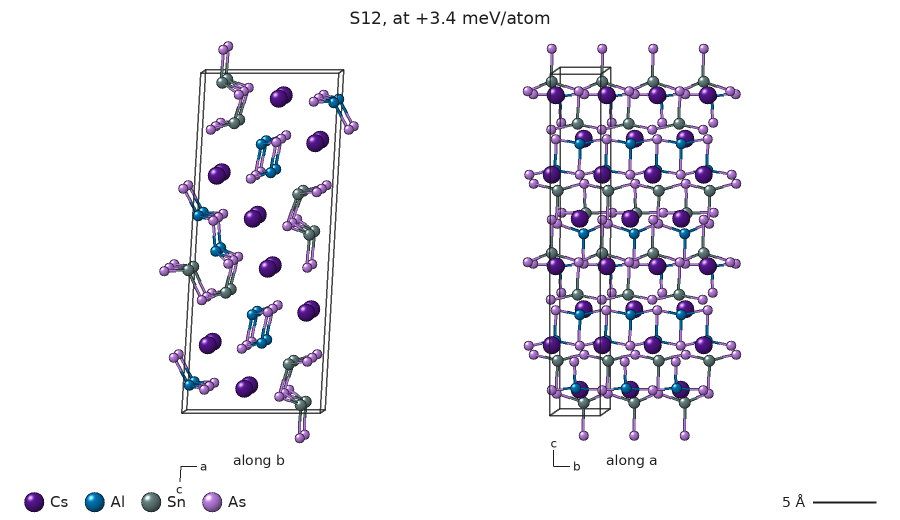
S12, at +3.4 meV/atom, seen along b (left) and along a (right), with its conventional cell outlined. The bonds of Cs are left out.

S13, with 60 atoms in the cell that was calculated:
Pm; a 11.034, b 4.035, c 40.725, α 90.0, β 93.5, γ 90.0
Cs 1b 0.922 0.500 0.119
Cs 1a 0.075 0.000 0.213
Cs 1b 0.338 0.500 0.304
Cs 1a 0.659 0.000 0.029
Cs 1b 0.926 0.500 0.454
Cs 1a 0.077 0.000 0.546
Cs 1b 0.338 0.500 0.636
Cs 1a 0.651 0.000 0.364
Cs 1b 0.924 0.500 0.786
Cs 1a 0.076 0.000 0.880
Cs 1b 0.338 0.500 0.970
Cs 1a 0.661 0.000 0.696
Al 1a 0.048 0.000 0.026
Al 1b 0.946 0.500 0.307
Al 1b 0.523 0.500 0.112
Al 1a 0.473 0.000 0.221
Al 1b 0.949 0.500 0.640
Al 1b 0.526 0.500 0.444
Al 1a 0.474 0.000 0.555
Al 1a 0.283 0.000 0.407
Al 1a 0.050 0.000 0.692
Al 1b 0.949 0.500 0.974
Al 1b 0.525 0.500 0.778
Al 1a 0.474 0.000 0.888
Sn 1a 0.658 0.000 0.182
Sn 1b 0.338 0.500 0.151
Sn 1a 0.253 0.000 0.067
Sn 1b 0.742 0.500 0.265
Sn 1a 0.076 0.000 0.365
Sn 1a 0.659 0.000 0.515
Sn 1b 0.340 0.500 0.484
Sn 1b 0.744 0.500 0.599
Sn 1a 0.660 0.000 0.849
Sn 1b 0.340 0.500 0.817
Sn 1a 0.255 0.000 0.734
Sn 1b 0.744 0.500 0.932
As 1a 0.653 0.000 0.118
As 1b 0.343 0.500 0.215
As 1b 0.923 0.500 0.034
As 1a 0.072 0.000 0.299
As 1b 0.403 0.500 0.058
As 1a 0.592 0.000 0.275
As 1a 0.195 0.000 0.131
As 1b 0.801 0.500 0.202
As 1a 0.656 0.000 0.451
As 1b 0.344 0.500 0.549
As 1b 0.919 0.500 0.367
As 1a 0.074 0.000 0.632
As 1b 0.399 0.500 0.392
As 1a 0.593 0.000 0.608
As 1a 0.199 0.000 0.463
As 1b 0.802 0.500 0.536
As 1a 0.655 0.000 0.784
As 1b 0.345 0.500 0.882
As 1b 0.925 0.500 0.701
As 1a 0.074 0.000 0.965
As 1b 0.406 0.500 0.725
As 1a 0.593 0.000 0.941
As 1a 0.197 0.000 0.797
As 1b 0.802 0.500 0.869
Cs has 6 As at 3.47–3.73 Å; Al has 3 As at 2.46–2.50 Å; Sn has 3 As at 2.62–2.70 Å.
Volume 30.16 Å³/atom. Energy +3.4 meV/atom.
By those neighbours, the Cs polyhedra share edges with one another and form sheets; the Al polyhedra share corners and edges with one another and form chains; the Sn polyhedra share corners with one another and form chains. All the bonds between cations and anions together form a three-dimensional network.

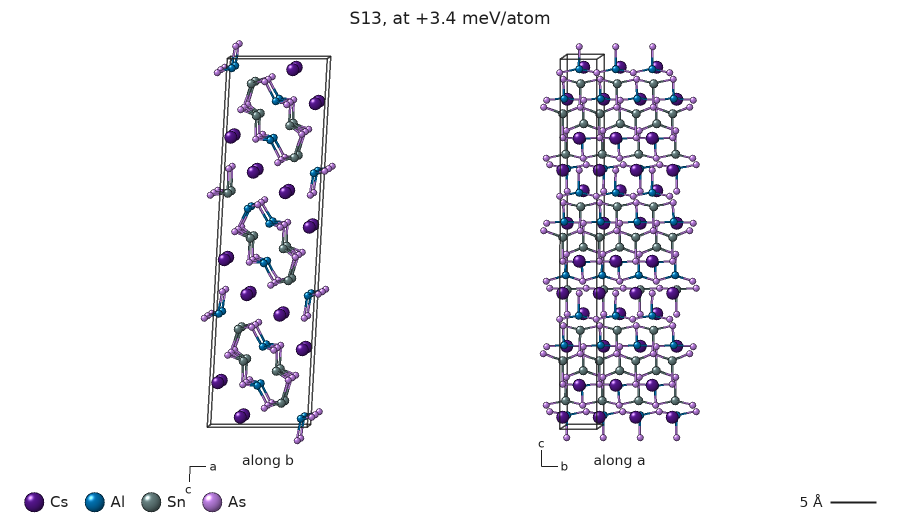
S13, at +3.4 meV/atom, seen along b (left) and along a (right), with its conventional cell outlined. The bonds of Cs are left out.

S14, with 20 atoms in the cell that was calculated:
P21/m; a 11.078, b 4.034, c 13.545, α 90.0, β 93.5, γ 90.0
Cs 2e 0.568 0.750 0.146
Cs 2e 0.153 0.750 0.595
Al 2e 0.456 0.250 0.420
Al 2e 0.811 0.250 0.960
Sn 2e 0.992 0.750 0.143
Sn 2e 0.254 0.250 0.291
As 2e 0.838 0.250 0.142
As 2e 0.583 0.750 0.402
As 2e 0.104 0.750 0.323
As 2e 0.300 0.250 0.100
Cs has 6 As at 3.46–3.72 Å; Al has 3 As at 2.47–2.48 Å; Sn has 3 As at 2.64–2.67 Å.
Volume 30.20 Å³/atom. Energy +3.5 meV/atom.
By those neighbours, the Cs polyhedra share edges with one another and form sheets; the Al polyhedra share corners and edges with one another and form chains; the Sn polyhedra share corners with one another and form chains. All the bonds between cations and anions together form a three-dimensional network.

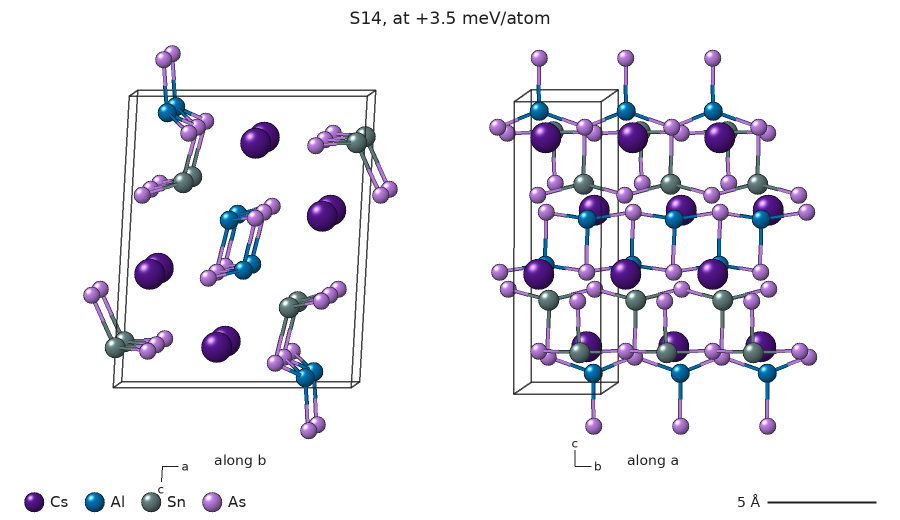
S14, at +3.5 meV/atom, seen along b (left) and along a (right), with its conventional cell outlined. The bonds of Cs are left out.

S15, with 20 atoms in the cell that was calculated:
P21/m; a 12.093, b 3.978, c 12.486, α 90.0, β 94.0, γ 90.0
Cs 2e 0.441 0.750 0.321
Cs 2e 0.852 0.250 0.913
Al 2e 0.415 0.750 0.959
Al 2e 0.186 0.250 0.529
Sn 2e 0.259 0.750 0.792
Sn 2e 0.994 0.750 0.353
As 2e 0.136 0.250 0.334
As 2e 0.388 0.250 0.075
As 2e 0.875 0.750 0.167
As 2e 0.702 0.250 0.415
Cs has 7 As at 3.51–4.20 Å; Al has 3 As at 2.46–2.49 Å; Sn has 3 As at 2.64–2.66 Å.
Volume 29.96 Å³/atom. Energy +3.7 meV/atom.
By those neighbours, the Cs polyhedra share edges and faces with one another and form sheets; the Al polyhedra share corners and edges with one another and form chains; the Sn polyhedra share corners with one another and form chains. All the bonds between cations and anions together form a three-dimensional network.

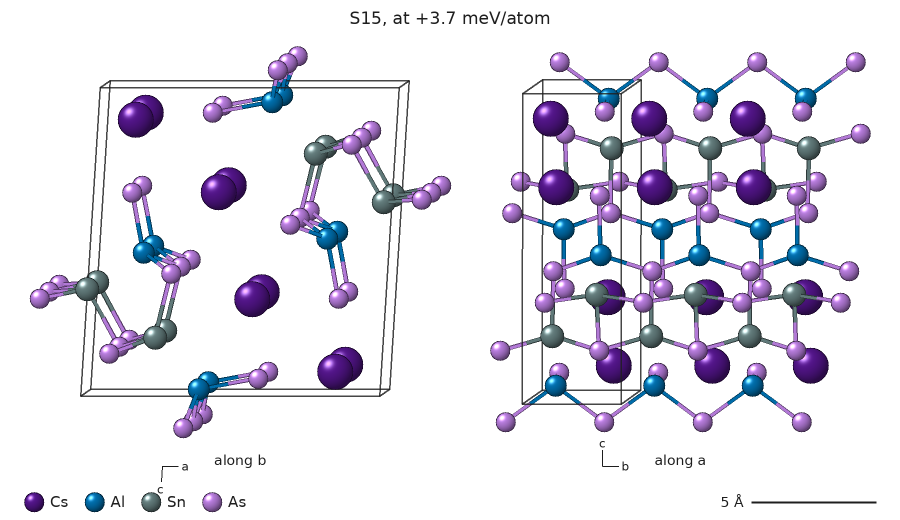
S15, at +3.7 meV/atom, seen along b (left) and along a (right), with its conventional cell outlined. The bonds of Cs are left out.

S16, with 60 atoms in the cell that was calculated:
P-1; a 11.740, b 12.098, c 14.159, α 73.4, β 81.3, γ 69.9
Cs 2i 0.425 0.395 0.140
Cs 2i 0.576 0.938 0.860
Cs 2i 0.843 0.107 0.589
Cs 2i 0.158 0.226 0.410
Cs 2i 0.423 0.729 0.139
Cs 2i 0.844 0.437 0.590
Al 2i 0.448 0.244 0.580
Al 2i 0.026 0.520 0.165
Al 2i 0.974 0.813 0.835
Al 2i 0.781 0.063 0.279
Al 2i 0.551 0.428 0.421
Al 2i 0.025 0.852 0.166
Sn 2i 0.576 0.091 0.405
Sn 2i 0.159 0.045 0.953
Sn 2i 0.840 0.287 0.047
Sn 2i 0.244 0.266 0.705
Sn 2i 0.160 0.379 0.953
Sn 2i 0.755 0.397 0.296
As 2i 0.156 0.316 0.147
As 2i 0.845 0.018 0.853
As 2i 0.421 0.313 0.398
As 2i 0.576 0.027 0.603
As 2i 0.903 0.170 0.323
As 2i 0.097 0.155 0.676
As 2i 0.699 0.146 0.111
As 2i 0.303 0.184 0.894
As 2i 0.156 0.649 0.147
As 2i 0.423 0.643 0.398
As 2i 0.905 0.507 0.324
As 2i 0.697 0.482 0.106
Cs has 6 As at 3.49–3.73 Å; Al has 3 As at 2.46–2.50 Å; Sn has 3 As at 2.63–2.69 Å.
Volume 30.11 Å³/atom. Energy +3.8 meV/atom.

S17, with 60 atoms in the cell that was calculated:
P1; a 11.739, b 12.102, c 14.158, α 73.5, β 81.3, γ 69.9
Cs 0.424 0.396 0.138
Cs 0.576 0.937 0.859
Cs 0.848 0.103 0.590
Cs 0.161 0.226 0.410
Cs 0.423 0.729 0.138
Cs 0.576 0.271 0.859
Cs 0.847 0.437 0.591
Cs 0.161 0.559 0.411
Cs 0.424 0.061 0.141
Cs 0.575 0.604 0.860
Cs 0.845 0.772 0.590
Cs 0.161 0.892 0.411
Al 0.553 0.093 0.420
Al 0.450 0.240 0.579
Al 0.027 0.519 0.164
Al 0.976 0.813 0.833
Al 0.553 0.425 0.420
Al 0.027 0.852 0.164
Al 0.976 0.147 0.834
Al 0.220 0.604 0.720
Al 0.553 0.759 0.420
Al 0.027 0.186 0.164
Al 0.976 0.479 0.834
Al 0.220 0.934 0.720
Sn 0.161 0.044 0.953
Sn 0.841 0.287 0.046
Sn 0.756 0.066 0.295
Sn 0.246 0.266 0.704
Sn 0.425 0.574 0.595
Sn 0.161 0.379 0.952
Sn 0.841 0.620 0.046
Sn 0.757 0.399 0.295
Sn 0.426 0.911 0.595
Sn 0.161 0.712 0.953
Sn 0.841 0.954 0.046
Sn 0.757 0.732 0.295
As 0.156 0.315 0.147
As 0.846 0.017 0.852
As 0.426 0.309 0.397
As 0.581 0.025 0.601
As 0.907 0.173 0.323
As 0.100 0.153 0.677
As 0.698 0.148 0.106
As 0.304 0.183 0.894
As 0.156 0.648 0.147
As 0.844 0.350 0.852
As 0.427 0.642 0.396
As 0.581 0.353 0.601
As 0.907 0.506 0.324
As 0.099 0.495 0.677
As 0.698 0.482 0.106
As 0.302 0.519 0.888
As 0.156 0.982 0.147
As 0.846 0.683 0.852
As 0.427 0.975 0.397
As 0.581 0.689 0.601
As 0.907 0.840 0.323
As 0.102 0.823 0.677
As 0.698 0.815 0.106
As 0.302 0.852 0.889
Cs has 6 As at 3.49–3.72 Å; Al has 3 As at 2.47–2.50 Å; Sn has 3 As at 2.62–2.69 Å.
Volume 30.13 Å³/atom. Energy +3.9 meV/atom.

S18, with 40 atoms in the cell that was calculated:
Pm; a 11.072, b 4.035, c 27.107, α 90.0, β 93.5, γ 90.0
Cs 1b 0.904 0.500 0.545
Cs 1a 0.591 0.000 0.953
Cs 1b 0.330 0.500 0.822
Cs 1a 0.186 0.000 0.678
Cs 1b 0.904 0.500 0.046
Cs 1a 0.593 0.000 0.451
Cs 1b 0.316 0.500 0.322
Cs 1a 0.181 0.000 0.177
Al 1a 0.568 0.000 0.730
Al 1a 0.201 0.000 0.960
Al 1b 0.294 0.500 0.540
Al 1b 0.725 0.500 0.830
Al 1a 0.560 0.000 0.229
Al 1b 0.938 0.500 0.269
Al 1a 0.202 0.000 0.460
Al 1b 0.294 0.500 0.039
Sn 1b 0.917 0.500 0.774
Sn 1b 0.496 0.500 0.603
Sn 1a 0.997 0.000 0.897
Sn 1a 0.759 0.000 0.674
Sn 1b 0.496 0.500 0.103
Sn 1a 0.001 0.000 0.395
Sn 1a 0.758 0.000 0.178
Sn 1b 0.740 0.500 0.320
As 1a 0.167 0.000 0.550
As 1b 0.327 0.500 0.949
As 1b 0.915 0.500 0.676
As 1a 0.599 0.000 0.820
As 1b 0.457 0.500 0.699
As 1a 0.060 0.000 0.803
As 1a 0.646 0.000 0.585
As 1b 0.846 0.500 0.910
As 1a 0.168 0.000 0.050
As 1b 0.329 0.500 0.450
As 1b 0.912 0.500 0.178
As 1a 0.586 0.000 0.320
As 1b 0.449 0.500 0.199
As 1a 0.049 0.000 0.300
As 1a 0.648 0.000 0.088
As 1b 0.850 0.500 0.410
Cs has 6 As at 3.45–3.73 Å; Al has 3 As at 2.44–2.49 Å; Sn has 3 As at 2.64–2.70 Å.
Volume 30.22 Å³/atom. Energy +4.2 meV/atom.

S19, with 40 atoms in the cell that was calculated:
C2/m; a 31.530, b 4.019, c 19.384, α 90.0, β 102.5, γ 90.0
Cs 4i 0.749 0.500 0.246
Cs 4i 0.887 0.500 0.818
Cs 2b 0.000 0.500 0.000
Cs 4i 0.885 0.000 0.324
Cs 2c 0.000 0.000 0.500
Al 4i 0.523 0.000 0.803
Al 4i 0.684 0.500 0.033
Al 4i 0.522 0.500 0.305
Al 4i 0.708 0.000 0.395
Sn 4i 0.790 0.000 0.088
Sn 4i 0.600 0.000 0.901
Sn 4i 0.808 0.500 0.477
Sn 4i 0.600 0.500 0.400
As 4i 0.708 0.000 0.103
As 4i 0.519 0.500 0.176
As 4i 0.604 0.500 0.992
As 4i 0.667 0.000 0.838
As 4i 0.714 0.500 0.610
As 4i 0.520 0.000 0.674
As 4i 0.606 0.000 0.493
As 4i 0.668 0.500 0.339
Cs has 6 to 8 As at 3.40–4.15 Å; Al has 3 As at 2.45–2.50 Å; Sn has 3 As at 2.62–2.68 Å.
Volume 29.97 Å³/atom. Energy +4.4 meV/atom.

S20, with 40 atoms in the cell that was calculated:
P1; a 8.064, b 11.757, c 13.565, α 86.9, β 90.0, γ 69.9
Cs 0.408 0.695 0.645
Cs 0.084 0.841 0.361
Cs 0.704 0.103 0.093
Cs 0.799 0.416 0.914
Cs 0.908 0.694 0.646
Cs 0.586 0.843 0.365
Cs 0.205 0.103 0.100
Cs 0.297 0.416 0.914
Al 0.100 0.812 0.923
Al 0.399 0.711 0.083
Al 0.613 0.287 0.669
Al 0.888 0.238 0.342
Al 0.486 0.039 0.783
Al 0.902 0.711 0.084
Al 0.386 0.238 0.342
Al 0.216 0.081 0.545
Sn 0.789 0.427 0.457
Sn 0.704 0.103 0.550
Sn 0.998 0.015 0.798
Sn 0.502 0.508 0.208
Sn 0.117 0.273 0.656
Sn 0.296 0.427 0.457
Sn 0.589 0.835 0.909
Sn 0.002 0.509 0.210
As 0.787 0.425 0.652
As 0.701 0.110 0.357
As 0.412 0.682 0.902
As 0.087 0.839 0.105
As 0.669 0.163 0.826
As 0.828 0.358 0.182
As 0.028 0.964 0.607
As 0.470 0.572 0.397
As 0.299 0.424 0.652
As 0.201 0.110 0.364
As 0.919 0.681 0.903
As 0.588 0.837 0.107
As 0.181 0.159 0.833
As 0.326 0.358 0.182
As 0.517 0.966 0.613
As 0.972 0.568 0.399
Cs has 6 As at 3.48–3.73 Å; Al has 3 As at 2.45–2.49 Å; Sn has 3 As at 2.63–2.69 Å.
Volume 30.15 Å³/atom. Energy +4.6 meV/atom.

S21, with 20 atoms in the cell that was calculated:
Pm; a 11.061, b 4.036, c 13.567, α 90.0, β 93.5, γ 90.0
Cs 1b 0.415 0.500 0.869
Cs 1a 0.559 0.000 0.155
Cs 1b 0.819 0.500 0.415
Cs 1a 0.133 0.000 0.599
Al 1a 0.522 0.000 0.591
Al 1b 0.428 0.500 0.433
Al 1a 0.954 0.000 0.169
Al 1b 0.797 0.500 0.971
Sn 1b 0.988 0.500 0.860
Sn 1a 0.146 0.000 0.058
Sn 1a 0.726 0.000 0.717
Sn 1b 0.226 0.500 0.306
As 1a 0.144 0.000 0.863
As 1b 0.828 0.500 0.151
As 1b 0.396 0.500 0.613
As 1a 0.555 0.000 0.411
As 1b 0.876 0.500 0.682
As 1a 0.074 0.000 0.330
As 1a 0.685 0.000 0.909
As 1b 0.289 0.500 0.117
Cs has 6 As at 3.47–3.72 Å; Al has 3 As at 2.44–2.49 Å; Sn has 3 As at 2.64–2.70 Å.
Volume 30.22 Å³/atom. Energy +4.6 meV/atom.

S22, with 40 atoms in the cell that was calculated:
Cm; a 22.086, b 8.064, c 16.983, α 90.0, β 127.1, γ 90.0
Cs 2a 0.216 0.500 0.366
Cs 4b 0.783 0.252 0.648
Cs 2a 0.781 0.000 0.912
Cs 4b 0.216 0.250 0.094
Cs 2a 0.215 0.000 0.364
Cs 2a 0.782 0.500 0.912
Al 4b 0.516 0.249 0.086
Al 4b 0.594 0.753 0.669
Al 2a 0.572 0.000 0.466
Al 2a 0.530 0.500 0.785
Al 2a 0.487 0.000 0.926
Al 2a 0.406 0.500 0.341
Sn 2a 0.491 0.500 0.911
Sn 2a 0.420 0.000 0.355
Sn 4b 0.443 0.254 0.553
Sn 4b 0.478 0.750 0.212
Sn 2a 0.557 0.500 0.460
Sn 2a 0.525 0.000 0.800
As 4b 0.346 0.256 0.358
As 2a 0.648 0.000 0.647
As 2a 0.091 0.500 0.108
As 4b 0.911 0.253 0.906
As 2a 0.386 0.000 0.177
As 4b 0.612 0.254 0.827
As 4b 0.598 0.755 0.402
As 2a 0.403 0.500 0.618
As 2a 0.650 0.500 0.653
As 2a 0.091 0.000 0.108
As 2a 0.388 0.500 0.182
As 2a 0.400 0.000 0.610
Cs has 6 As at 3.47–3.74 Å; Al has 3 As at 2.45–2.51 Å; Sn has 3 As at 2.61–2.69 Å.
Volume 30.16 Å³/atom. Energy +4.7 meV/atom.

S23, with 40 atoms in the cell that was calculated:
Cm; a 22.091, b 8.065, c 16.983, α 90.0, β 127.1, γ 90.0
Cs 2a 0.120 0.000 0.368
Cs 4b 0.186 0.249 0.648
Cs 2a 0.184 0.500 0.913
Cs 4b 0.619 0.251 0.095
Cs 2a 0.117 0.500 0.364
Cs 2a 0.184 0.000 0.912
Al 4b 0.919 0.248 0.086
Al 4b 0.997 0.250 0.669
Al 2a 0.974 0.500 0.467
Al 2a 0.932 0.500 0.785
Al 2a 0.390 0.500 0.927
Al 2a 0.809 0.000 0.342
Sn 2a 0.393 0.000 0.911
Sn 2a 0.823 0.500 0.355
Sn 4b 0.845 0.247 0.554
Sn 4b 0.880 0.250 0.212
Sn 2a 0.960 0.000 0.460
Sn 2a 0.928 0.000 0.802
As 4b 0.749 0.244 0.359
As 2a 0.050 0.500 0.647
As 2a 0.994 0.000 0.109
As 4b 0.314 0.253 0.906
As 2a 0.788 0.500 0.177
As 4b 0.015 0.255 0.827
As 4b 0.001 0.255 0.403
As 2a 0.307 0.000 0.616
As 2a 0.054 0.000 0.653
As 2a 0.993 0.500 0.108
As 2a 0.790 0.000 0.183
As 2a 0.302 0.500 0.613
Cs has 6 As at 3.47–3.72 Å; Al has 3 As at 2.45–2.51 Å; Sn has 3 As at 2.61–2.69 Å.
Volume 30.16 Å³/atom. Energy +4.7 meV/atom.

S24, with 40 atoms in the cell that was calculated:
P-1; a 8.034, b 9.902, c 15.896, α 100.6, β 97.2, γ 101.7
Cs 2i 0.601 0.633 0.772
Cs 2i 0.251 0.495 0.497
Cs 2i 0.747 0.998 0.999
Cs 2i 0.106 0.651 0.772
Al 2i 0.337 0.392 0.955
Al 2i 0.389 0.935 0.629
Al 2i 0.837 0.391 0.956
Al 2i 0.056 0.795 0.418
Sn 2i 0.555 0.818 0.418
Sn 2i 0.250 0.201 0.800
Sn 2i 0.896 0.953 0.621
Sn 2i 0.751 0.199 0.801
As 2i 0.098 0.786 0.574
As 2i 0.403 0.651 0.961
As 2i 0.450 0.016 0.788
As 2i 0.241 0.322 0.664
As 2i 0.585 0.786 0.581
As 2i 0.903 0.651 0.961
As 2i 0.953 0.015 0.792
As 2i 0.756 0.325 0.667
Cs has 6 to 8 As at 3.41–4.18 Å; Al has 3 As at 2.46–2.50 Å; Sn has 3 As at 2.62–2.67 Å.
Volume 29.98 Å³/atom. Energy +4.8 meV/atom.

S25, with 60 atoms in the cell that was calculated:
P1; a 4.035, b 11.027, c 40.713, α 86.6, β 90.0, γ 90.0
Cs 0.498 0.077 0.120
Cs 0.998 0.925 0.214
Cs 0.499 0.661 0.304
Cs 0.998 0.340 0.030
Cs 0.499 0.075 0.455
Cs 0.999 0.924 0.545
Cs 0.500 0.651 0.635
Cs 0.999 0.348 0.364
Cs 0.498 0.075 0.786
Cs 0.998 0.924 0.880
Cs 0.498 0.661 0.970
Cs 0.999 0.338 0.696
Al 0.998 0.951 0.026
Al 0.499 0.054 0.307
Al 0.498 0.476 0.112
Al 0.999 0.527 0.222
Al 0.499 0.473 0.445
Al 0.999 0.525 0.555
Al 0.999 0.715 0.407
Al 0.499 0.283 0.593
Al 0.999 0.946 0.693
Al 0.498 0.050 0.974
Al 0.498 0.473 0.778
Al 0.998 0.525 0.888
Sn 0.999 0.342 0.182
Sn 0.498 0.662 0.151
Sn 0.998 0.747 0.068
Sn 0.499 0.258 0.265
Sn 0.999 0.923 0.366
Sn 0.499 0.076 0.634
Sn 0.000 0.340 0.516
Sn 0.499 0.658 0.484
Sn 0.998 0.339 0.849
Sn 0.498 0.659 0.818
Sn 0.998 0.742 0.734
Sn 0.498 0.254 0.932
As 0.998 0.346 0.118
As 0.498 0.657 0.216
As 0.498 0.077 0.034
As 0.999 0.928 0.299
As 0.498 0.596 0.059
As 0.999 0.408 0.275
As 0.998 0.804 0.131
As 0.499 0.199 0.202
As 0.999 0.342 0.451
As 0.499 0.656 0.549
As 0.499 0.080 0.368
As 0.999 0.918 0.632
As 0.499 0.599 0.392
As 0.999 0.399 0.607
As 0.999 0.800 0.463
As 0.500 0.199 0.537
As 0.998 0.344 0.784
As 0.498 0.654 0.882
As 0.499 0.072 0.701
As 0.998 0.925 0.966
As 0.499 0.592 0.725
As 0.998 0.405 0.941
As 0.998 0.802 0.798
As 0.498 0.196 0.869
Cs has 6 As at 3.48–3.72 Å; Al has 3 As at 2.46–2.50 Å; Sn has 3 As at 2.62–2.70 Å.
Volume 30.14 Å³/atom. Energy +4.9 meV/atom.

S49, with 20 atoms in the cell that was calculated:
C2/m; a 23.629, b 3.988, c 16.849, α 90.0, β 130.4, γ 90.0
Cs 4i 0.975 0.500 0.086
Cs 4i 0.072 0.500 0.688
Al 4i 0.724 0.000 0.037
Al 4i 0.820 0.500 0.456
Sn 4i 0.826 0.000 0.647
Sn 4i 0.278 0.000 0.801
As 4i 0.156 0.000 0.924
As 4i 0.367 0.500 0.836
As 4i 0.846 0.000 0.397
As 4i 0.101 0.500 0.353
Cs has 5 or 7 As at 3.42–3.78 Å; Al has 3 As at 2.45–2.49 Å; Sn has 3 As at 2.64–2.67 Å.
Volume 30.22 Å³/atom. Energy +7.2 meV/atom.
By those neighbours, the Cs polyhedra share corners, edges and faces with one another and form chains; the Al polyhedra share corners and edges with one another and form chains; the Sn polyhedra share corners with one another and form chains. All the bonds between cations and anions together form a three-dimensional network.

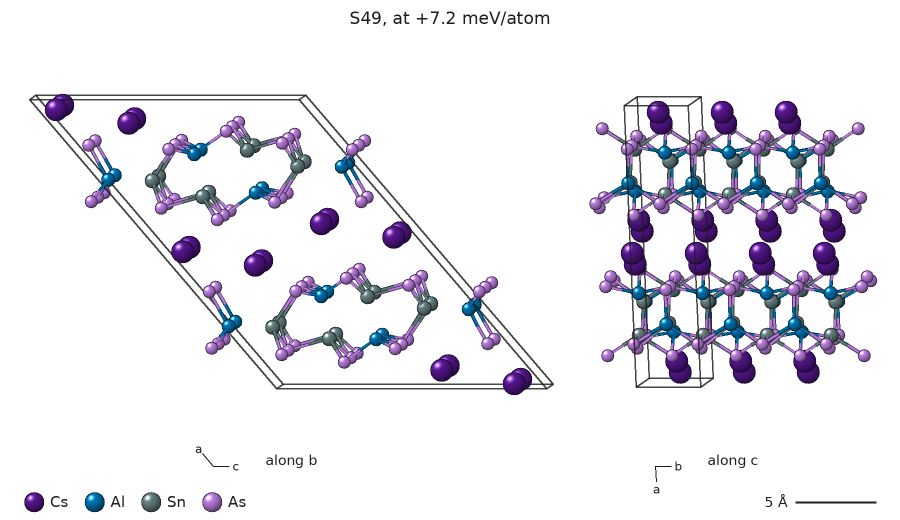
S49, at +7.2 meV/atom, seen along b (left) and along c (right), with its conventional cell outlined. The bonds of Cs are left out.

S53, with 40 atoms in the cell that was calculated:
P2/m; a 16.628, b 4.007, c 19.116, α 90.0, β 107.6, γ 90.0
Cs 2m 0.376 0.000 0.970
Cs 2n 0.277 0.500 0.562
Cs 1f 0.000 0.500 0.500
Cs 1g 0.500 0.000 0.500
Cs 2m 0.899 0.000 0.077
Al 2n 0.119 0.500 0.710
Al 2m 0.748 0.000 0.652
Al 2m 0.741 0.000 0.229
Al 2n 0.355 0.500 0.152
Sn 2m 0.190 0.000 0.202
Sn 2n 0.952 0.500 0.700
Sn 2n 0.580 0.500 0.702
Sn 2m 0.571 0.000 0.210
As 2n 0.663 0.500 0.604
As 2m 0.846 0.000 0.352
As 2m 0.876 0.000 0.614
As 2n 0.919 0.500 0.830
As 2m 0.269 0.000 0.102
As 2n 0.224 0.500 0.834
As 2n 0.493 0.500 0.125
As 2m 0.531 0.000 0.333
Cs has 5 to 8 As at 3.38–4.09 Å; Al has 3 As at 2.45–2.49 Å; Sn has 3 As at 2.62–2.69 Å.
Volume 30.36 Å³/atom. Energy +7.9 meV/atom.
By those neighbours, the Cs polyhedra share corners, edges and faces with one another and form chains and sheets; the Al polyhedra share corners and edges with one another and form chains; the Sn polyhedra share corners with one another and form chains. All the bonds between cations and anions together form a three-dimensional network.

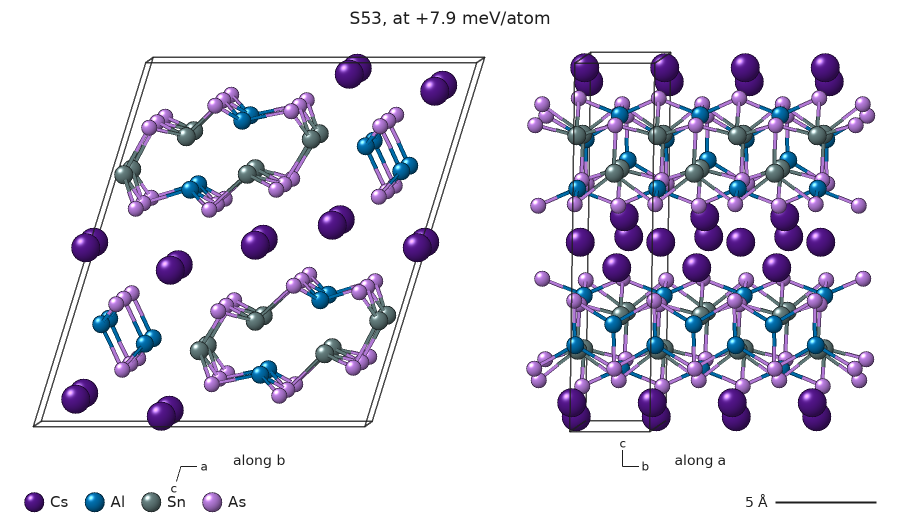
S53, at +7.9 meV/atom, seen along b (left) and along a (right), with its conventional cell outlined. The bonds of Cs are left out.

S57, with 60 atoms in the cell that was calculated:
Pm; a 13.647, b 4.037, c 33.000, α 90.0, β 97.1, γ 90.0
Cs 1a 0.095 0.000 0.198
Cs 1b 0.837 0.500 0.136
Cs 1a 0.644 0.000 0.045
Cs 1b 0.360 0.500 0.276
Cs 1a 0.127 0.000 0.524
Cs 1b 0.829 0.500 0.471
Cs 1a 0.553 0.000 0.380
Cs 1b 0.405 0.500 0.613
Cs 1a 0.177 0.000 0.864
Cs 1b 0.880 0.500 0.807
Cs 1a 0.600 0.000 0.716
Cs 1b 0.450 0.500 0.946
Al 1a 0.526 0.000 0.165
Al 1b 0.414 0.500 0.076
Al 1a 0.120 0.000 0.326
Al 1b 0.879 0.500 0.006
Al 1b 0.397 0.500 0.483
Al 1a 0.560 0.000 0.512
Al 1a 0.165 0.000 0.658
Al 1b 0.789 0.500 0.334
Al 1b 0.447 0.500 0.815
Al 1a 0.609 0.000 0.846
Al 1a 0.219 0.000 0.002
Al 1b 0.840 0.500 0.673
Sn 1b 0.904 0.500 0.275
Sn 1a 0.094 0.000 0.062
Sn 1b 0.298 0.500 0.135
Sn 1a 0.651 0.000 0.239
Sn 1b 0.949 0.500 0.611
Sn 1a 0.005 0.000 0.385
Sn 1b 0.259 0.500 0.415
Sn 1a 0.697 0.000 0.581
Sn 1b 0.997 0.500 0.948
Sn 1a 0.057 0.000 0.720
Sn 1b 0.309 0.500 0.748
Sn 1a 0.746 0.000 0.913
As 1b 0.099 0.500 0.283
As 1a 0.900 0.000 0.050
As 1a 0.353 0.000 0.185
As 1b 0.569 0.500 0.126
As 1a 0.392 0.000 0.033
As 1b 0.628 0.500 0.290
As 1b 0.104 0.500 0.114
As 1a 0.843 0.000 0.226
As 1b 0.142 0.500 0.614
As 1a 0.811 0.000 0.379
As 1a 0.384 0.000 0.525
As 1b 0.572 0.500 0.469
As 1a 0.284 0.000 0.365
As 1b 0.676 0.500 0.631
As 1b 0.071 0.500 0.433
As 1a 0.884 0.000 0.562
As 1b 0.191 0.500 0.958
As 1a 0.863 0.000 0.716
As 1a 0.433 0.000 0.858
As 1b 0.623 0.500 0.803
As 1a 0.329 0.000 0.698
As 1b 0.719 0.500 0.963
As 1b 0.123 0.500 0.769
As 1a 0.937 0.000 0.899
Cs has 6 As at 3.42–3.84 Å; Al has 3 As at 2.45–2.53 Å; Sn has 3 As at 2.62–2.71 Å.
Volume 30.07 Å³/atom. Energy +8.6 meV/atom.
By those neighbours, the Cs polyhedra share edges with one another and form sheets; the Al polyhedra share corners and edges with one another and form chains; the Sn polyhedra share corners with one another and form chains. All the bonds between cations and anions together form a three-dimensional network.

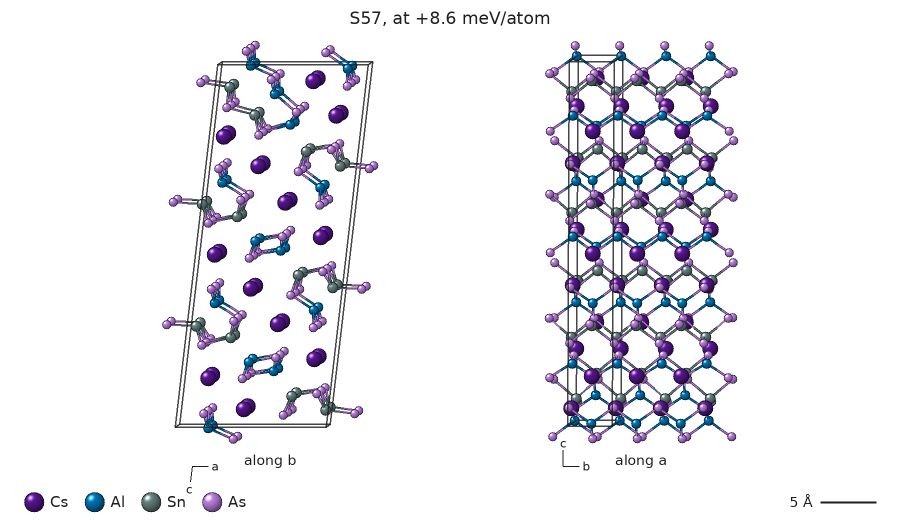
S57, at +8.6 meV/atom, seen along b (left) and along a (right), with its conventional cell outlined. The bonds of Cs are left out.

S306, with 10 atoms in the cell that was calculated:
C2/m; a 14.988, b 3.989, c 10.004, α 90.0, β 92.7, γ 90.0
Cs 4i 0.957 0.000 0.778
Al 4i 0.770 0.000 0.106
Sn 4i 0.651 0.000 0.596
As 4i 0.735 0.000 0.345
As 4i 0.638 0.000 0.943
Cs has 6 As at 3.67–3.77 Å; Al has 4 As at 2.47–2.50 Å; Sn has 3 As at 2.68–2.87 Å.
Volume 29.87 Å³/atom. Energy +23.4 meV/atom.
By those neighbours, the Cs polyhedra share edges and faces with one another and form chains; the Al polyhedra share corners and edges with one another and form chains; the Sn polyhedra share corners and edges with one another and form chains. All the bonds between cations and anions together form a three-dimensional network.

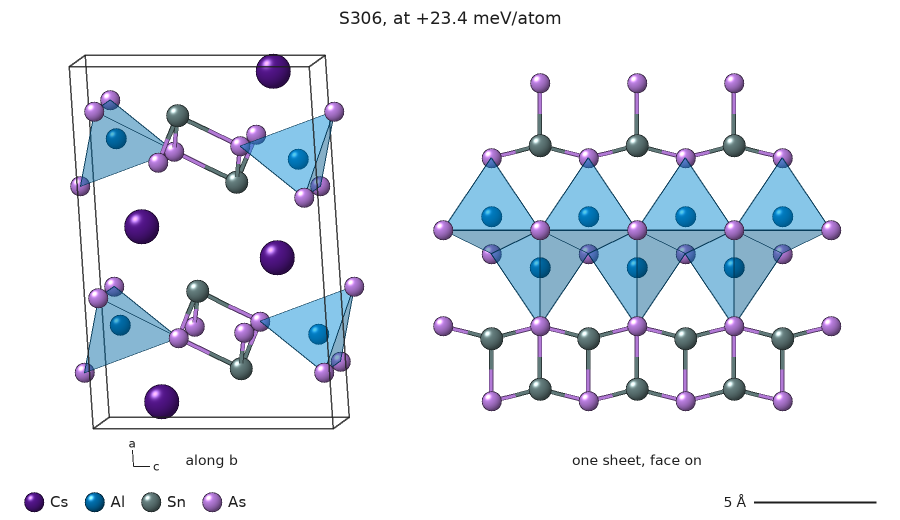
S306, at +23.4 meV/atom, seen along b (left) and as one sheet, face on (right), with its conventional cell outlined. Polyhedra are drawn round Al, and the bonds of Cs are left out.

S506, with 20 atoms in the cell that was calculated:
Pnma; a 9.940, b 3.998, c 15.009, α 90.0, β 90.0, γ 90.0
Cs 4c 0.740 0.250 0.708
Al 4c 0.602 0.250 0.978
Sn 4c 0.392 0.750 0.596
As 4c 0.157 0.750 0.982
As 4c 0.452 0.250 0.113
Cs has 6 As at 3.59–3.92 Å; Al has 4 As at 2.47–2.52 Å; Sn has 3 As at 2.67–2.89 Å.
Volume 29.82 Å³/atom. Energy +30.3 meV/atom.
By those neighbours, the Cs polyhedra share corners, edges and faces with one another and form sheets; the Al polyhedra share corners and edges with one another and form chains; the Sn polyhedra share corners and edges with one another and form chains. All the bonds between cations and anions together form a three-dimensional network.

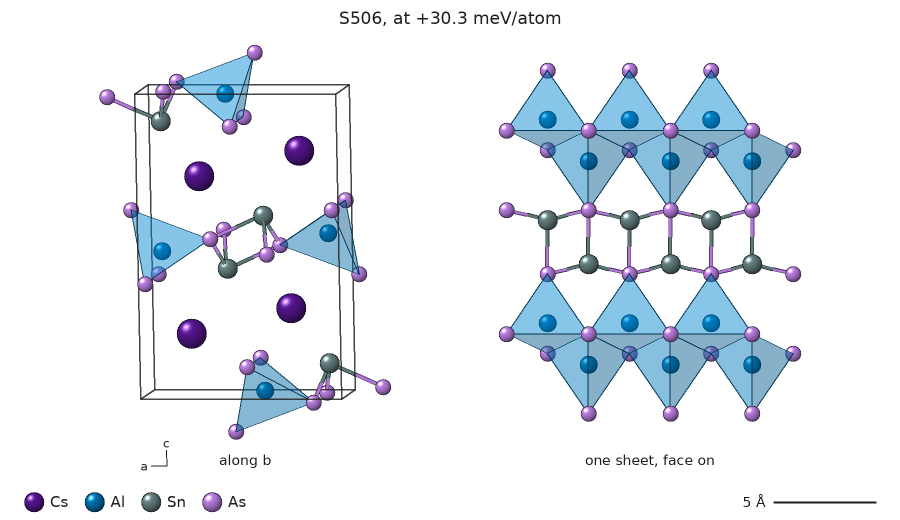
S506, at +30.3 meV/atom, seen along b (left) and as one sheet, face on (right), with its conventional cell outlined. Polyhedra are drawn round Al, and the bonds of Cs are left out.

